# The statistical mechanics of K4CrIr2O8

The nominal charges in K4CrIr2O8 are K +1, Cr +4, Ir +4 and O -2. This works out the orderings within each of its polymorphs, which polymorph is lowest at each temperature, and whether it would split into other compounds. These energies come from a learned interatomic potential, not from DFT, and are for static structures at zero pressure. Heights are in meV per atom above the lowest state that the search found. A structure is given by its space group, its conventional cell in Å and degrees, and one atom of each site, with its Wyckoff position and fractional coordinates. Wave vectors and meshes refer to the primitive cell that was calculated, which isn't always the one printed. An atom's neighbours are those within 1.2 times the distance of its nearest, with each distance scaled by the two atoms' covalent radii, and any within the sum of those radii.

## Exchanges

The energy in eV to exchange two atoms and relax, from the cheapest to the dearest exchange tried:
In S1, in a cell of 60 atoms: K with Cr, 4.70 to 13.12; K with Ir, 2.97 to 5.54; Cr with Ir, 3.79 to 3.80.
In S2, in a cell of 60 atoms: K with Cr, 4.79 to 13.56; K with Ir, 3.17 to 4.62; Cr with Ir, 3.68 to 3.93.
In S3, in a cell of 60 atoms: K with Cr, 7.21 to 12.80; K with Ir, 3.18 to 5.66; Cr with Ir, 3.78.
In S4, in a cell of 60 atoms: K with Cr, 7.18 to 13.47; K with Ir, 3.12 to 5.36; Cr with Ir, 3.80 to 3.82.
In S5, in a cell of 60 atoms: K with Cr, 4.01 to 13.17; K with Ir, 2.88 to 3.75; Cr with Ir, 3.79 to 3.83.
In S6, in a cell of 60 atoms: K with Cr, 7.17 to 12.76; K with Ir, 2.96 to 5.59; Cr with Ir, 3.47 to 3.55.
In S7, in a cell of 60 atoms: K with Cr, 7.25 to 12.96; K with Ir, 2.82 to 4.89; Cr with Ir, 3.68 to 3.96.
In S8, in a cell of 60 atoms: K with Cr, 4.04 to 13.23; K with Ir, 3.05 to 5.72; Cr with Ir, 3.71 to 3.90.
In S9, in a cell of 60 atoms: K with Cr, 7.59 to 13.21; K with Ir, 2.71 to 5.64; Cr with Ir, 3.82 to 3.86.
In S10, in a cell of 60 atoms: K with Cr, 7.28 to 12.74; K with Ir, 3.43 to 5.64; Cr with Ir, 3.69 to 3.93.
In S11, in a cell of 60 atoms: K with Cr, 7.21 to 13.19; K with Ir, 2.70 to 4.67; Cr with Ir, 3.82 to 3.83.
In S12, in a cell of 60 atoms: K with Cr, 7.05 to 13.37; K with Ir, 2.90 to 5.39; Cr with Ir, 3.83 to 3.84.

## Competing phases

140 phases of these elements were relaxed in the same potential. They are known or predicted structures, some with an element swapped. The lowest mixture of them with the composition K4CrIr2O8, by shares of the atoms, with formation energies in eV per atom:
0.4667 of K2CrO4 (P21/c), -2.0253
0.4889 of K3Ir2O6 (R-3), -1.2124
0.0444 of Ir (Fm-3m), 0.0000
The mixture's formation energy is -1.5379 and that of the lowest state of K4CrIr2O8 is -1.4541 eV per atom, so the crystal lies 83.8 meV/atom above the mixture at 0 K, without zero-point energy. At 0 K in this potential, K4CrIr2O8 is unstable against decomposition into K2CrO4, K3Ir2O6 and Ir. A competing phase that the list lacks would raise that height.

Other phases, with the space group that each started in, its formation energy in eV per atom and its height in meV per atom above that mixture's plane, which isn't unique, as the mixture has fewer phases than elements:
K4IrO4 (I4/m) -1.331, 0
K2CrO4 (Pnma) -2.025, 0
K4IrO4 (C2/m) -1.330, +1
K3IrO4 (I4/mmm) -1.300, +4
K2CrO4 (C2/m) -2.017, +8
K3CrO4 (Pnma) -1.952, +13
K2Ir3O7 (Pnma) -1.069, +35
KIrO3 (Pn-3) -1.114, +66
K2IrO4 (C2/m) -1.204, +66
K2IrO3 (Fddd) -1.171, +69
Ir (P63/mmc) 0.070, +70
K4IrO5 (I4) -1.272, +70
K3CrO4 (I-42m) -1.889, +76
KIrO3 (Cmcm) -1.103, +76
KIr4O8 (I4/m) -0.932, +80
K5IrO6 (C2/m) -1.280, +89
K3IrO5 (P3121) -1.215, +105
KIr4O8 (C2/m) -0.905, +107
K4CrO4 (P-1) -1.805, +113
K2Ir3O8 (C2/m) -1.012, +119
K4Cr2O7 (C2/m) -1.949, +121
IrO2 (P42/mnm) -0.844, +124
K2CrO3 (C2/c) -1.972, +149
K4IrO6 (R-3c) -1.187, +166
IrO2 (Pa-3) -0.781, +187
CrIr7O16 (Cmmm) -0.993, +195
K2Ir3O9 (I23) -0.955, +199
K2CrO3 (C2/c) -1.917, +204
K4CrO4 (Cmcm) -1.705, +213
K3IrO2 (Pnma) -0.995, +260
K3Cr2O8 (P21/m) -1.796, +266
K2Cr2O7 (P-1) -1.886, +280
K2Cr2O7 (C2/c) -1.885, +280
KO (Cmce) -1.216, +281
K2Cr2O7 (P-1) -1.884, +282
KO (Immm) -1.215, +282
KIr2O6 (Fd-3m) -0.842, +297
KO (P-62m) -1.196, +301
K2Cr2O7 (C2/m) -1.859, +306
KIr2O6 (P-31m) -0.828, +311
CrIr2O6 (P42/mnm) -1.239, +316
KCrO3 (Pbcm) -1.910, +327
K2O (Fm-3m) -1.182, +331
K2O (Pbca) -1.182, +331
K2O (Immm) -1.182, +331
Cr3Ir5O16 (C2) -1.280, +348
KCrO2 (P63/mmc) -2.080, +353
KCrO2 (R-3m) -2.079, +354
K3CrO3 (P21/c) -1.671, +367
K2Cr3O6 (C2/m) -2.106, +408
K2Cr3O9 (P21/m) -1.872, +415
CrIrO4 (Cmmm) -1.419, +430
Ir2O5 (C2/c) -0.605, +432
K2Cr3O10 (P21/c) -1.774, +456
KCr2O4 (P-1) -2.078, +482
K2O3 (I-43d) -0.999, +489
CrIr8 (I4/mmm) -0.093, +494
K3Cr5O14 (P31m) -1.831, +505
KCr3O5 (C2/m) -2.211, +528
KCr2O4 (Pnma) -2.030, +531
KCr3O8 (C2/m) -1.865, +553
CrIr7 (Fm-3m) -0.106, +555
K2Cr4O13 (Pc) -1.713, +556
KCr4O8 (I4/m) -2.080, +559
KO2 (Immm) -0.906, +576
KO2 (C2/m) -0.903, +579
KO2 (I4/mmm) -0.903, +579
KO2 (P21/c) -0.894, +588
KCr5O8 (C2/m) -2.214, +614
KCr3O8 (P21/m) -1.789, +628
Ir (Pmma) 0.653, +653
IrO3 (R-3c) -0.425, +664
KCr4O8 (C2/m) -1.969, +669
K3O (P-1) -0.850, +670
K3O (P63/mcm) -0.826, +694
Cr2O3 (R-3c) -2.282, +703
CrIr5 (Cmmm) -0.136, +745
Cr2O3 (Pbcn) -2.238, +748
Cr3O5 (C2/c) -2.140, +749
Cr2O3 (Ia-3) -2.227, +758
Cr4O7 (P-1) -2.086, +760
Cr5O9 (P-1) -2.057, +764
Cr6O11 (P-1) -2.040, +765
Cr7O13 (P-1) -2.028, +766
CrO2 (P42/mnm) -1.962, +768
CrO2 (Pnnm) -1.962, +768
CrO2 (P-421m) -1.962, +768
Cr2O3 (R-3) -2.212, +773
Cr6O11 (P63/mmc) -2.005, +800
KO3 (I4/mcm) -0.628, +846
Cr5O12 (Pbcn) -1.727, +853
KO3 (Imm2) -0.613, +862
CrO2 (Pnma) -1.866, +864
Cr2O5 (Pmmn) -1.669, +878
Cr8O21 (P-1) -1.620, +889
Cr2O5 (Cmcm) -1.647, +900
K9O2 (P21/m) -0.622, +904
Cr3O8 (Pnnm) -1.572, +925
Cr2O5 (P-1) -1.615, +932
Cr3O8 (C2/m) -1.558, +939
CrO3 (Ama2) -1.461, +949
CrO3 (C2/c) -1.456, +954
Cr3O8 (C2/m) -1.517, +980
KO4 (Immm) -0.486, +984
CrO3 (P-1) -1.417, +994
Cr3O4 (I41/amd) -2.083, +1012
K2O9 (P21/c) -0.427, +1041
K6O (P63/m) -0.488, +1041
K13O2 (P-1) -0.443, +1087
CrIr3 (P63/mmc) -0.225, +1096
CrIr3 (Pm-3m) -0.215, +1106
K7O (P-6m2) -0.414, +1117
KO8 (P1) -0.234, +1228
KO8 (Cm) -0.214, +1247
KO8 (C2) -0.200, +1262
Cr3Ir7 (C2/m) -0.194, +1392
O2 (C2/m) 0.000, +1451
O2 (P41212) 0.000, +1452
O2 (C2/m) 0.000, +1452
CrIr2 (Pnma) -0.225, +1537
K (Fm-3m) 0.000, +1543
K (P63/mmc) 0.001, +1544
K (R-3m) 0.001, +1544
K (Im-3m) 0.003, +1546
Cr3Ir5 (Cmmm) -0.203, +1779
CrIr (Pmma) -0.237, +2406
CrIr (Cmmm) -0.207, +2436
CrIr (P4/mmm) -0.202, +2441
Cr2Ir (Fd-3m) -0.041, +3483
Cr3Ir (Pm-3n) -0.084, +3880
Cr3Ir (P63/mmc) 0.064, +4028
Cr (Im-3m) 0.000, +5286
Cr (Pm-3n) 0.131, +5418
Cr (Cmcm) 0.366, +5653

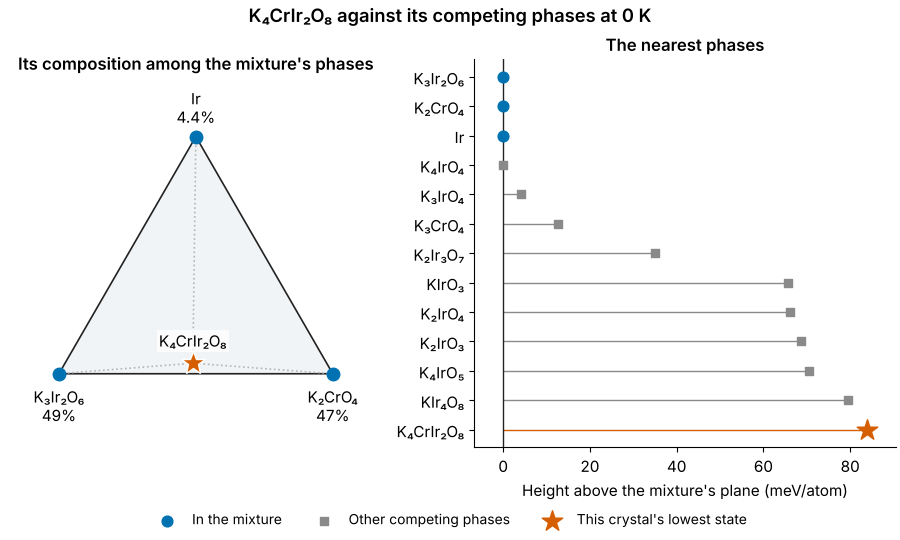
At 0 K the lowest state of K4CrIr2O8 lies 83.8 meV/atom above the lowest mixture of the competing phases that were tried, which by shares of the atoms is 49% K3Ir2O6, 47% K2CrO4 and 4.4% Ir. On the right, the lowest form of each nearby phase is set against a plane through the mixture's energies. With fewer phases than elements that plane isn't unique, so the other phases' heights depend on its choice.

## The polymorphs against temperature

A polymorph is one ordered structure, or one framework with all its orderings, and states of nearly the same structure count as one. Its free energy is its static energy, with the free energy of its own orderings if it has any, plus harmonic vibrations, which for a framework are interpolated between those of up to three orderings. The symmetry copies of a framework's lowest ordering don't count as entropy in it. Polymorphs don't mix: at each temperature the crystal takes the one of lowest free energy. The harmonic estimate flatters floppy frameworks, above all when hot, and knows nothing of melting. Orderings are worked out for only a few frameworks at most, so any other polymorph has no entropy of mixing, and its free energy is an upper bound.

The polymorphs in order of free energy at 300 K, with the space group (at a tolerance of its own, so it can differ from the other tables') and the volume in Å³/atom of the lowest state, and the energy in meV per atom above the products: static, and then the free energy at 100, 300, 600 and 900 K:
S1, C2/m, 17.87: +83.8; +84.3, +83.3, +82.2, +80.8
S6, P-1, 17.93: +85.7; +85.4, +83.5, +80.7, +78.0
S2, Cm, 17.96: +85.0; +85.3, +84.0, +82.5, +81.0
S3, C2/m, 17.99: +85.0; +85.3, +84.1, +82.7, +81.0
S9, P21/m, 18.32: +86.5; +86.3, +84.3, +81.4, +78.6
S11, C2/m, 18.17: +86.8; +86.8, +85.0, +82.6, +80.2
S8, Cm, 18.12: +86.1; +86.4, +85.1, +83.5, +81.8
S7, Cm, 18.03: +86.0; +86.4, +85.2, +83.7, +82.3
S18, Pm, 18.45: +88.1; +87.7, +85.3, +81.9, +78.5
S17, P1, 18.03: +87.9; +87.6, +85.5, +82.4, +79.5
S23, Pm, 18.47: +88.4; +88.1, +85.8, +82.6, +79.4
S26, Pc, 18.47: +88.5; +88.2, +85.8, +82.5, +79.3
S22, Pm, 18.37: +88.2; +88.0, +85.8, +82.8, +79.9
S31, P1, 18.13: +88.8; +88.4, +86.0, +82.7, +79.5
S29, P-1, 18.50: +88.7; +88.4, +86.1, +82.8, +79.7
S10, Cm, 18.22: +86.7; +87.2, +86.2, +84.9, +83.8
S33, P1, 18.51: +89.0; +88.6, +86.2, +82.8, +79.5
S44, Pm, 18.56: +89.6; +89.1, +86.4, +82.5, +78.8
S57, Cm, 18.39: +90.4; +89.9, +87.2, +83.5, +79.8
S156, P21, 18.01: +95.6; +93.8, +90.3, +84.9, +79.6
S228, Pm, 18.07: +98.3; +96.1, +92.2, +86.1, +79.9 (soft modes, so its free energy is rough)
S217, C2, 16.80: +97.9; +97.4, +94.9, +91.4, +88.0 (vibrations borrowed from the most alike state)
S25, C2/m, 13.64: +88.4; +91.8, +100.6, +114.6, +128.4
S894, P-4, 16.16: +120.6; +119.8, +117.5, +114.0, +110.7

Would K4CrIr2O8 split into other compounds? At each temperature in K, its lowest polymorph, that polymorph's free energy in meV per atom above the products', so that it splits where this is positive, and the reaction:
0 (static): S1, +83.8; 3 K4CrIr2O8 → 3 K2CrO4 + 2 K3Ir2O6 + 2 Ir
100: S1, +84.3; 3 K4CrIr2O8 → 3 K2CrO4 + 2 K3Ir2O6 + 2 Ir
200: S1, +83.8; 3 K4CrIr2O8 → 3 K2CrO4 + 2 K3Ir2O6 + 2 Ir
300: S1, +83.3; 3 K4CrIr2O8 → 3 K2CrO4 + 2 K3Ir2O6 + 2 Ir
450: S6, +82.1; 3 K4CrIr2O8 → 3 K2CrO4 + 2 K3Ir2O6 + 2 Ir
600: S6, +80.7; 3 K4CrIr2O8 → 3 K2CrO4 + 2 K3Ir2O6 + 2 Ir
750: S6, +79.4; 3 K4CrIr2O8 → 3 K2CrO4 + 2 K3Ir2O6 + 2 Ir
900: S6, +78.0; 3 K4CrIr2O8 → 3 K2CrO4 + 2 K3Ir2O6 + 2 Ir

In this potential, at 100, 200, 300, 450, 600, 750 and 900 K K4CrIr2O8 is unstable, and would split into Ir, K2CrO4 and K3Ir2O6. The products are the lowest mixture of the competing phases at each temperature, as ordered harmonic solids or ideal gases at 1 bar. There are no liquids, so a temperature at which a gas appears is rough. They form no solid solutions, which flatters a hot crystal. Nothing here says how fast it would split.

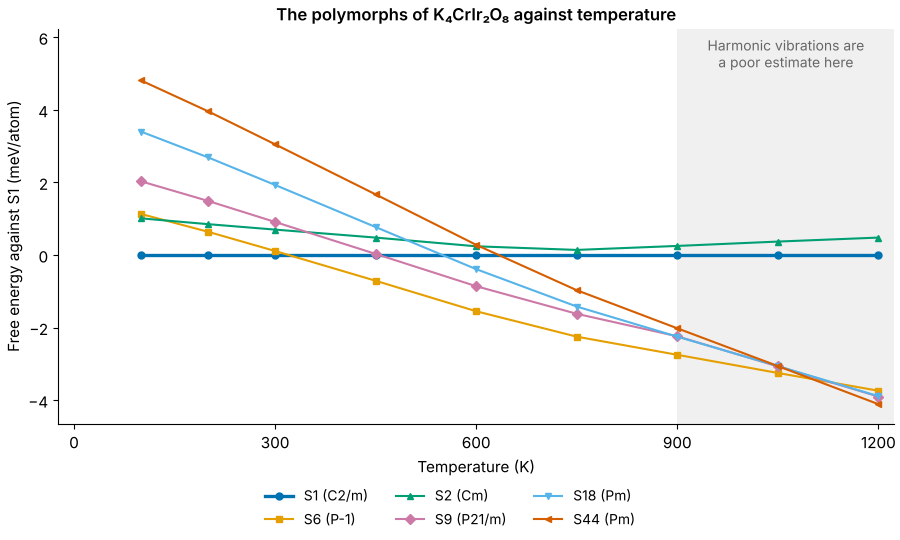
The free energies of the 6 polymorphs that come nearest to the lowest at some temperature up to 900 K, each with harmonic vibrations and any orderings of its own. The lowest is S1 from 100 to 300 K and S6 from 450 to 900 K. The next is S6 at 300 K, 0.1 meV/atom higher, and S18 at 900 K, 0.5 meV/atom higher.

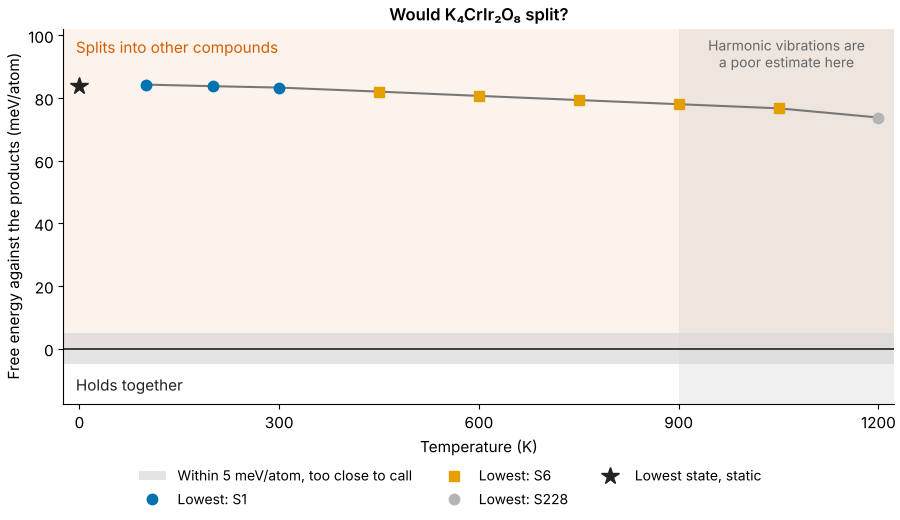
The free energy of the lowest polymorph against the lowest products at each temperature, in the learned potential with harmonic vibrations on both sides. It lies at +83.3 meV/atom at 300 K and +78.0 at 900 K. The products are Ir, K2CrO4 and K3Ir2O6 at 300 K, and the same at 900 K. They form no solid solutions, and nothing is allowed to melt.
